# Isotope shifts of the vibrations: Th4Sc2Pd2O13, polymorph F3

The nominal charges in Th4Sc2Pd2O13 are Th +4, Sc +3, Pd +2 and O -2.

The state of this polymorph that was run is F3-1.

The modes are from r²SCAN+rVV10, in our DFT code.

Changing an isotope changes the masses and leaves the force constants alone, so the shifts show which atoms each line belongs to. The dynamical matrix was built again from the force constants that were calculated for the vibrations at Γ, with each of the elements below in turn given another mass, and modes were paired by the overlap of their eigenvectors. A star marks a pair whose squared overlap is under 0.7, where the new mass mixes neighbouring modes and the shift means little. The masses are physical constants.

| Element | Usual mass (amu) | Substituted mass (amu) |
| --- | --- | --- |
| O | 15.999 | 17.999 |

| cm⁻¹ | Symmetry | O's share (%), and shift with ¹⁸O (cm⁻¹) |
| --- | --- | --- |
| 85.9 | A | 7, -0.39 |
| 89.0 | B | 4, -0.26 |
| 92.1 | B | 9, -0.50 |
| 93.6 | A | 6, -0.37 |
| 99.1 | A | 3, -0.21 |
| 105.6 | B | 8, -0.58 |
| 111.5 | B | 14, -0.96 |
| 113.0 | A | 7, -0.52 |
| 115.2 | B | 8, -0.54 |
| 129.7 | A | 8, -0.63 |
| 153.6 | B | 11, -1.06 |
| 154.6 | A | 22, -2.14 |
| 162.7 | A | 10, -1.01 |
| 168.2 | B | 6, -0.63 |
| 174.6 | A | 12, -1.36 |
| 204.3 | B | 11, -1.46 |
| 205.3 | A | 14, -1.82 |
| 220.9 | B | 30, -4.30 |
| 235.2 | A | 41, -6.39 |
| 263.9 | B | 69, -10.96 |
| 266.0 | A | 69, -10.24 |
| 282.0 | B | 91, -14.58 |
| 282.2 | A | 36, -9.90* |
| 289.1 | A | 73, -8.32* |
| 299.3 | A | 94, -16.08 |
| 300.3 | B | 82, -14.88 |
| 303.2 | B | 93, -15.77 |
| 307.4 | B | 41, -5.89 |
| 315.0 | B | 89, -16.50 |
| 318.9 | A | 88, -15.88 |
| 336.5 | A | 84, -16.15 |
| 347.2 | B | 87, -16.99 |
| 348.9 | A | 80, -15.58 |
| 354.9 | B | 91, -18.57 |
| 375.1 | B | 84, -17.44 |
| 376.1 | B | 94, -20.34 |
| 383.4 | A | 93, -20.41 |
| 397.5 | B | 99, -22.58 |
| 403.4 | A | 95, -21.76 |
| 408.6 | A | 97, -22.73 |
| 417.5 | B | 95, -22.71 |
| 421.6 | A | 98, -23.56 |
| 435.7 | B | 94, -23.21 |
| 446.4 | A | 96, -24.54 |
| 450.5 | A | 96, -24.59 |
| 462.8 | B | 95, -25.05 |
| 468.1 | B | 98, -26.11 |
| 482.6 | A | 92, -25.32 |
| 485.3 | A | 97, -26.82 |
| 490.8 | A | 97, -27.16 |
| 494.6 | B | 99, -28.02 |
| 535.3 | A | 92, -28.14 |
| 543.8 | B | 93, -28.75 |
| 573.4 | A | 87, -28.25 |
| 581.9 | B | 97, -32.35 |
| 587.8 | B | 95, -31.75 |
| 597.5 | A | 96, -32.78 |
| 615.0 | B | 90, -31.44 |
| 634.3 | B | 95, -34.15 |
| 646.2 | A | 92, -34.00 |

For a small change of mass, or a mode that the element dominates, and unless the mode mixes with a near one of its own symmetry, a shift is close to ω[√(1 − s(1 − m/m′)) − 1], where m and m′ are the two masses and s is the element's share of the kinetic energy. That is exact for a diatomic molecule, and for any mode to first order in the change of mass. For the mode at 634 cm⁻¹ (B) with ¹⁸O that is 634.3 × [√(1 − 0.946 × 0.1111) − 1] = -34.28 cm⁻¹, against -34.15 from the whole matrix. The shifts are harmonic, and leave out the change of volume and the disorder of a mixture of isotopes.

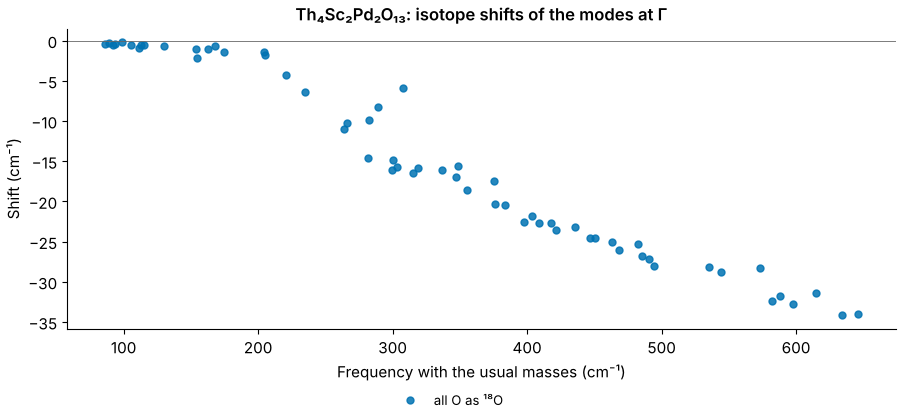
How far each real mode at Γ of polymorph F3 of Th4Sc2Pd2O13 moves when all atoms of one element are given another isotope's mass.
